# The melt: density, structure, diffusion and viscosity: Mn2Zn3Cu2Ni2Cl18, polymorph F2

The nominal charges in Mn2Zn3Cu2Ni2Cl18 are Mn +2, Zn +2, Cu +2, Ni +2 and Cl -1.

Classical molecular dynamics of the melt in a learned interatomic potential, with diffusion from mean squared displacements and viscosity from the Green–Kubo relation. A melt has no memory of a polymorph, so this holds for the composition. The box holds 216 atoms for 246 ps, so the melt cannot part into two liquids or lose a gas as a real one might, and diffusion in so small a box is somewhat too slow. The nuclei are classical, and the potential has no explicit electrons.

A box of 216 atoms was melted at 1513 K and drawn out into a cube. Copies were run at 1.05, 1.2 and 1.35 times 1000 K, from which a slab of polymorph F2 showed signs of melting beside its melt in the runs on the crystal. The melting point may lie well below that. Each settled for 36 ps and was measured for 60 ps at zero pressure, and then ran for 150 ps at its mean volume with a weak thermostat. The time step was 3 fs.

A run is left out if it swelled to over 2.5 times the volume of the crystal at rest, as when something boils off, or if its volume drifted steadily by over 6% from the first three tenths of the measured stretch to the last three. So is any run hotter than one that swelled. A first set of runs, a third as long, had not settled. So here a run may drift by up to 12%, and must agree with the first within their combined error.

| T (K) | Volume over the crystal's | In a shorter run | Drift (%) | Kept |
| --- | --- | --- | --- | --- |
| 1050 | 1.57 ± 0.05 | 1.56 ± 0.08 | -4.9 | yes |
| 1200 | 1.65 ± 0.06 | 1.83 ± 0.05 | 8.9 | no |
| 1350 | 1.78 ± 0.05 | 1.75 ± 0.12 | 0.9 | no |

At 1050 K the volume still changed by over 3%, so the values there are rough.

## Density and heat capacity

The enthalpy is measured from the crystal at rest, whose volume is 21.04 Å³ per atom. Errors are from five blocks, and are doubled, since a melt's blocks are correlated. The density is 1.66054 × 44.022/V, where 44.022 is the mean atomic mass.

| T set (K) | T found (K) | Enthalpy (meV/atom) | V (Å³/atom) | Density (g/cm³) |
| --- | --- | --- | --- | --- |
| 1050 | 1052 | 436.2 ± 5.3 | 32.96 ± 1.11 | 2.218 ± 0.075 |

A melt that is still settling, or boiling, shows a drift. These are successive tenths of each measured stretch, as the enthalpy and V.

| Tenth | 1050 K |
| --- | --- |
| 1 | 441.6, 35.32 |
| 2 | 436.4, 34.56 |
| 3 | 437.4, 33.35 |
| 4 | 451.9, 33.10 |
| 5 | 434.8, 32.69 |
| 6 | 432.3, 31.12 |
| 7 | 430.9, 31.20 |
| 8 | 427.8, 32.67 |
| 9 | 440.8, 32.41 |
| 10 | 428.8, 33.15 |

## Structure

g(r) is the density of one element's atoms at a distance r from another's, over their mean density. It was gathered in steps of 0.05 Å, and is printed in steps of 0.1 Å from the first that isn't empty.

At 1050 K:

| r (Å) | Cl–Cl | Cl–Mn | Cl–Ni | Cl–Cu | Cl–Zn | Mn–Mn | Mn–Ni | Mn–Cu | Mn–Zn | Ni–Ni | Ni–Cu | Ni–Zn | Cu–Cu | Cu–Zn | Zn–Zn |
| --- | --- | --- | --- | --- | --- | --- | --- | --- | --- | --- | --- | --- | --- | --- | --- |
| 1.85 | 0.04 | 0 | 0 | 0.01 | 0 | 0 | 0 | 0 | 0 | 0 | 0 | 0 | 0 | 0 | 0 |
| 1.95 | 0.16 | 0 | 0.07 | 0.31 | 0.10 | 0 | 0 | 0 | 0 | 0 | 0 | 0 | 0 | 0 | 0 |
| 2.05 | 0.15 | 0.06 | 1.11 | 2.53 | 1.43 | 0 | 0 | 0 | 0 | 0 | 0 | 0 | 0 | 0 | 0 |
| 2.15 | 0.05 | 0.89 | 5.11 | 6.17 | 5.52 | 0 | 0 | 0 | 0 | 0 | 0 | 0 | 0.05 | 0 | 0 |
| 2.25 | 0.01 | 3.71 | 8.53 | 6.61 | 8.03 | 0 | 0 | 0 | 0 | 0 | 0.01 | 0 | 0.09 | 0 | 0 |
| 2.35 | 0 | 6.57 | 7.36 | 4.34 | 6.24 | 0 | 0 | 0 | 0 | 0.06 | 0.01 | 0 | 0.19 | 0.01 | 0 |
| 2.45 | 0 | 6.45 | 4.40 | 2.35 | 3.53 | 0 | 0 | 0.02 | 0 | 0 | 0.09 | 0.01 | 0.33 | 0.03 | 0 |
| 2.55 | 0 | 4.50 | 2.25 | 1.36 | 1.76 | 0 | 0 | 0.04 | 0 | 0 | 0.14 | 0.05 | 0.49 | 0.05 | 0.01 |
| 2.65 | 0 | 2.60 | 1.17 | 0.82 | 0.90 | 0.03 | 0.01 | 0.09 | 0.01 | 0.08 | 0.27 | 0.04 | 1.04 | 0.14 | 0.04 |
| 2.75 | 0.03 | 1.56 | 0.62 | 0.66 | 0.50 | 0 | 0.02 | 0.14 | 0.03 | 0.22 | 0.49 | 0.22 | 0.96 | 0.20 | 0.14 |
| 2.85 | 0.11 | 0.92 | 0.42 | 0.52 | 0.34 | 0.06 | 0.17 | 0.27 | 0.11 | 0.47 | 0.75 | 0.48 | 1.12 | 0.38 | 0.25 |
| 2.95 | 0.30 | 0.62 | 0.31 | 0.48 | 0.28 | 0.03 | 0.39 | 0.46 | 0.24 | 0.77 | 0.94 | 0.69 | 1.30 | 0.41 | 0.41 |
| 3.05 | 0.63 | 0.45 | 0.24 | 0.46 | 0.22 | 0.14 | 0.60 | 0.69 | 0.45 | 1.04 | 1.38 | 1.00 | 1.26 | 0.64 | 0.74 |
| 3.15 | 1.10 | 0.34 | 0.25 | 0.45 | 0.24 | 0.41 | 0.95 | 0.92 | 0.78 | 1.18 | 1.86 | 1.38 | 1.64 | 0.86 | 0.94 |
| 3.25 | 1.53 | 0.31 | 0.23 | 0.47 | 0.26 | 0.52 | 1.29 | 1.13 | 0.95 | 1.68 | 2.12 | 1.62 | 1.74 | 1.02 | 1.02 |
| 3.35 | 1.94 | 0.33 | 0.22 | 0.49 | 0.28 | 0.84 | 1.54 | 1.24 | 1.14 | 1.51 | 1.71 | 1.58 | 1.69 | 1.15 | 1.14 |
| 3.45 | 2.09 | 0.32 | 0.28 | 0.52 | 0.33 | 1.01 | 1.73 | 1.22 | 1.29 | 1.64 | 2.02 | 1.62 | 1.78 | 1.24 | 1.26 |
| 3.55 | 2.18 | 0.35 | 0.28 | 0.54 | 0.37 | 1.25 | 1.75 | 1.38 | 1.39 | 1.39 | 1.71 | 1.81 | 1.82 | 1.25 | 1.25 |
| 3.65 | 2.15 | 0.37 | 0.33 | 0.57 | 0.42 | 1.56 | 1.69 | 1.59 | 1.59 | 1.45 | 1.59 | 1.65 | 1.69 | 1.24 | 1.57 |
| 3.75 | 2.01 | 0.42 | 0.37 | 0.57 | 0.50 | 1.47 | 1.64 | 1.60 | 1.53 | 1.03 | 1.52 | 1.75 | 1.52 | 1.33 | 1.68 |
| 3.85 | 1.84 | 0.44 | 0.43 | 0.63 | 0.54 | 1.59 | 1.77 | 1.53 | 1.60 | 1.08 | 1.36 | 1.63 | 1.28 | 1.14 | 1.80 |
| 3.95 | 1.66 | 0.48 | 0.47 | 0.65 | 0.61 | 1.77 | 1.78 | 1.53 | 1.60 | 1.12 | 1.30 | 1.61 | 1.43 | 1.17 | 1.60 |
| 4.05 | 1.51 | 0.52 | 0.56 | 0.71 | 0.68 | 1.94 | 1.59 | 1.36 | 1.58 | 0.98 | 1.08 | 1.48 | 1.44 | 1.07 | 1.49 |
| 4.15 | 1.33 | 0.61 | 0.62 | 0.75 | 0.74 | 1.74 | 1.32 | 1.25 | 1.55 | 0.81 | 1.21 | 1.34 | 1.19 | 0.92 | 1.31 |
| 4.25 | 1.20 | 0.68 | 0.72 | 0.79 | 0.80 | 1.80 | 1.22 | 1.18 | 1.45 | 0.82 | 1.03 | 1.07 | 1.08 | 0.91 | 1.15 |
| 4.35 | 1.05 | 0.73 | 0.80 | 0.81 | 0.85 | 1.44 | 1.21 | 1.15 | 1.31 | 0.77 | 0.84 | 0.95 | 1.09 | 0.78 | 0.99 |
| 4.45 | 0.93 | 0.81 | 0.87 | 0.91 | 0.92 | 1.40 | 1.13 | 1.11 | 1.08 | 0.66 | 0.77 | 0.83 | 1.21 | 0.81 | 0.82 |
| 4.55 | 0.83 | 0.88 | 0.92 | 0.98 | 0.97 | 1.17 | 0.94 | 1.01 | 1.04 | 0.50 | 0.75 | 0.76 | 0.96 | 0.77 | 0.60 |
| 4.65 | 0.76 | 0.91 | 1.01 | 1.03 | 1.02 | 1.03 | 0.74 | 0.90 | 0.87 | 0.56 | 0.72 | 0.60 | 0.70 | 0.67 | 0.54 |
| 4.75 | 0.72 | 0.98 | 1.09 | 1.07 | 1.05 | 1.07 | 0.72 | 0.81 | 0.72 | 0.47 | 0.68 | 0.56 | 0.78 | 0.71 | 0.58 |
| 4.85 | 0.69 | 1.04 | 1.18 | 1.09 | 1.11 | 0.89 | 0.60 | 0.79 | 0.68 | 0.38 | 0.72 | 0.52 | 0.79 | 0.74 | 0.50 |
| 4.95 | 0.67 | 1.07 | 1.24 | 1.24 | 1.17 | 0.81 | 0.57 | 0.76 | 0.66 | 0.46 | 0.74 | 0.60 | 0.94 | 0.75 | 0.52 |
| 5.05 | 0.67 | 1.14 | 1.30 | 1.26 | 1.20 | 0.68 | 0.58 | 0.68 | 0.60 | 0.43 | 0.65 | 0.59 | 0.85 | 0.73 | 0.57 |
| 5.15 | 0.66 | 1.23 | 1.33 | 1.30 | 1.22 | 0.76 | 0.56 | 0.74 | 0.58 | 0.52 | 0.71 | 0.61 | 0.88 | 0.77 | 0.71 |
| 5.25 | 0.67 | 1.29 | 1.34 | 1.30 | 1.28 | 0.66 | 0.53 | 0.80 | 0.63 | 0.54 | 0.72 | 0.64 | 0.84 | 0.73 | 0.68 |
| 5.35 | 0.68 | 1.29 | 1.37 | 1.29 | 1.31 | 0.68 | 0.63 | 0.85 | 0.65 | 0.49 | 0.78 | 0.71 | 0.82 | 0.81 | 0.77 |
| 5.45 | 0.69 | 1.32 | 1.32 | 1.27 | 1.31 | 0.55 | 0.56 | 0.86 | 0.70 | 0.71 | 0.81 | 0.75 | 1.03 | 0.79 | 0.74 |
| 5.55 | 0.73 | 1.34 | 1.31 | 1.20 | 1.29 | 0.73 | 0.74 | 0.86 | 0.74 | 0.66 | 0.84 | 0.84 | 0.87 | 0.96 | 0.80 |
| 5.65 | 0.78 | 1.30 | 1.21 | 1.15 | 1.24 | 0.87 | 0.71 | 0.91 | 0.84 | 0.69 | 0.88 | 0.91 | 1.04 | 0.98 | 0.85 |
| 5.75 | 0.82 | 1.27 | 1.17 | 1.13 | 1.19 | 0.83 | 0.86 | 0.89 | 0.83 | 0.89 | 0.86 | 0.92 | 0.94 | 0.97 | 0.95 |
| 5.85 | 0.86 | 1.24 | 1.12 | 1.06 | 1.10 | 0.78 | 0.84 | 0.83 | 0.87 | 0.77 | 0.90 | 0.99 | 0.95 | 1.01 | 0.89 |
| 5.95 | 0.93 | 1.15 | 1.01 | 1.01 | 1.04 | 0.88 | 0.86 | 0.94 | 0.95 | 0.95 | 1.00 | 1.00 | 1.00 | 1.05 | 0.95 |

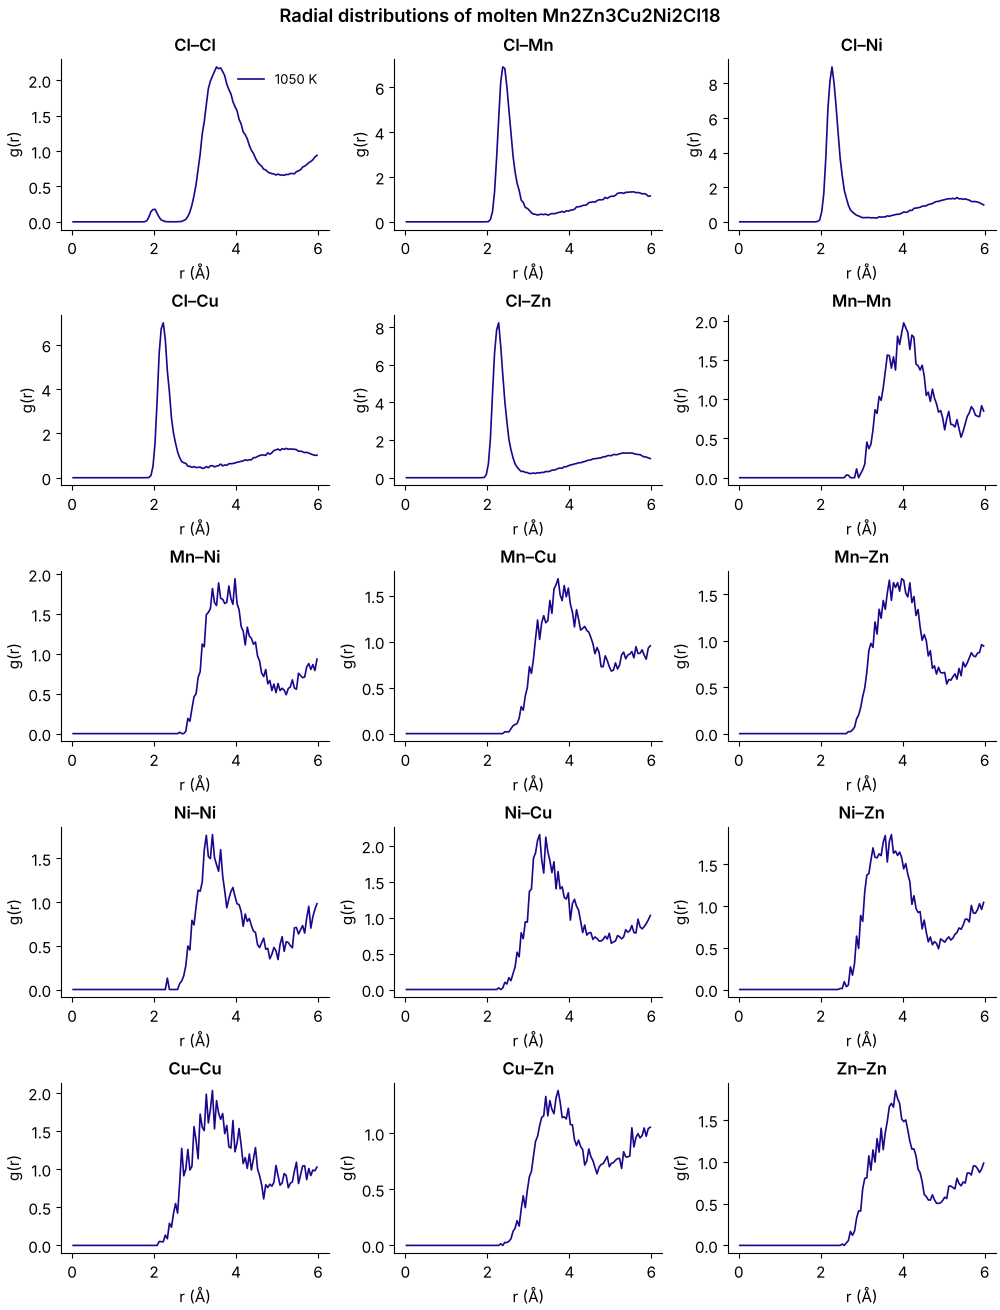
The radial distribution of each pair of elements in molten Mn2Zn3Cu2Ni2Cl18, at 1050 K.

The number of neighbours is the integral of 4πr²ρ g(r) out to the minimum after the first peak, on the finer steps. A peak under 0.8 doesn't count, and a pair is left out unless g(r), smoothed, then falls to under 1 and under 0.6 of the peak within the range gathered.

| T (K) | Pair | Peak (Å) | Height | Minimum (Å) | Of the second round the first | Of the first round the second |
| --- | --- | --- | --- | --- | --- | --- |
| 1050 | Cl–Cl | 3.53 | 2.2 | 5.20 | 11.36 | 11.36 |
| 1050 | Cl–Mn | 2.38 | 6.9 | 3.25 | 0.51 | 4.56 |
| 1050 | Cl–Ni | 2.27 | 9.0 | 3.30 | 0.51 | 4.57 |
| 1050 | Cl–Cu | 2.23 | 7.0 | 3.20 | 0.42 | 3.78 |
| 1050 | Cl–Zn | 2.27 | 8.2 | 3.10 | 0.67 | 3.99 |
| 1050 | Mn–Mn | 4.03 | 2.0 | 5.45 | 1.37 | 1.37 |
| 1050 | Mn–Ni | 3.58 | 1.9 | 5.25 | 1.20 | 1.20 |
| 1050 | Mn–Cu | 3.73 | 1.7 | 5.10 | 1.11 | 1.11 |
| 1050 | Mn–Zn | 3.98 | 1.7 | 5.15 | 1.69 | 1.13 |
| 1050 | Ni–Ni | 3.43 | 1.8 | 4.85 | 0.80 | 0.80 |
| 1050 | Ni–Cu | 3.28 | 2.2 | 5.10 | 1.16 | 1.16 |
| 1050 | Ni–Zn | 3.73 | 1.9 | 4.85 | 1.51 | 1.01 |
| 1050 | Cu–Cu | 3.43 | 2.0 | 4.70 | 1.07 | 1.07 |
| 1050 | Cu–Zn | 3.73 | 1.4 | 4.70 | 1.10 | 0.73 |
| 1050 | Zn–Zn | 3.83 | 1.9 | 4.90 | 1.38 | 1.38 |

The same integral, out to about a covalent bond's length, shows bonds between elements that were given negative nominal charges, which those charges don't allow for. The crystal's are counted for as many atoms. All runs began from one melt, so any beyond the crystal's may have formed while that was made.

| T (K) | Pair | Within (Å) | Bonds in the box |
| --- | --- | --- | --- |
| crystal at rest | Cl–Cl | 2.30 | 0.0 |
| 1050 | Cl–Cl | 2.30 | 3.0 |

## Diffusion

The mean squared displacement of Cl, in Å²:

| Time (ps) | 1050 K |
| --- | --- |
| 0.1 | 0.37 |
| 0.2 | 0.86 |
| 0.4 | 1.69 |
| 0.7 | 2.75 |
| 1.2 | 4.13 |
| 2.3 | 6.58 |
| 4.3 | 10.75 |
| 8.0 | 18.48 |
| 15.0 | 32.21 |
| 22.5 | 46.83 |
| 30.0 | 62.37 |
| 37.5 | 77.58 |
| 45.0 | 92.78 |
| 52.5 | 107.58 |
| 60.0 | 123.25 |

The mean squared displacement of Mn, in Å²:

| Time (ps) | 1050 K |
| --- | --- |
| 0.1 | 0.26 |
| 0.2 | 0.62 |
| 0.4 | 1.19 |
| 0.7 | 1.87 |
| 1.2 | 2.79 |
| 2.3 | 4.42 |
| 4.3 | 7.37 |
| 8.0 | 12.98 |
| 15.0 | 23.01 |
| 22.5 | 33.01 |
| 30.0 | 43.07 |
| 37.5 | 53.36 |
| 45.0 | 64.05 |
| 52.5 | 74.52 |
| 60.0 | 84.25 |

The mean squared displacement of Ni, in Å²:

| Time (ps) | 1050 K |
| --- | --- |
| 0.1 | 0.23 |
| 0.2 | 0.53 |
| 0.4 | 1.05 |
| 0.7 | 1.73 |
| 1.2 | 2.68 |
| 2.3 | 4.34 |
| 4.3 | 7.39 |
| 8.0 | 13.20 |
| 15.0 | 24.45 |
| 22.5 | 35.77 |
| 30.0 | 47.25 |
| 37.5 | 58.55 |
| 45.0 | 71.61 |
| 52.5 | 84.74 |
| 60.0 | 95.52 |

The mean squared displacement of Cu, in Å²:

| Time (ps) | 1050 K |
| --- | --- |
| 0.1 | 0.26 |
| 0.2 | 0.74 |
| 0.4 | 1.64 |
| 0.7 | 2.75 |
| 1.2 | 4.26 |
| 2.3 | 7.07 |
| 4.3 | 11.86 |
| 8.0 | 20.67 |
| 15.0 | 35.35 |
| 22.5 | 51.36 |
| 30.0 | 68.12 |
| 37.5 | 85.86 |
| 45.0 | 102.06 |
| 52.5 | 113.10 |
| 60.0 | 131.91 |

The mean squared displacement of Zn, in Å²:

| Time (ps) | 1050 K |
| --- | --- |
| 0.1 | 0.24 |
| 0.2 | 0.60 |
| 0.4 | 1.18 |
| 0.7 | 1.90 |
| 1.2 | 2.86 |
| 2.3 | 4.65 |
| 4.3 | 7.75 |
| 8.0 | 13.56 |
| 15.0 | 23.96 |
| 22.5 | 34.60 |
| 30.0 | 44.60 |
| 37.5 | 53.06 |
| 45.0 | 62.76 |
| 52.5 | 71.87 |
| 60.0 | 84.17 |

D is a sixth of the slope between a tenth and four tenths of the run, with an error from resampling the atoms. The table has it in 10⁻⁵ cm²/s, which is a tenth of an Å²/ps.

| Element | 1050 K |
| --- | --- |
| Cl | 3.38 ± 0.20 |
| Mn | 2.28 ± 0.52 |
| Ni | 2.66 ± 0.41 |
| Cu | 3.55 ± 0.38 |
| Zn | 2.17 ± 0.30 |

No ionic conductivity is given for a run that isn't fluid, or in which 3% of the anions or more are bonded to one another.

## Viscosity

The viscosity is V/kT times the integral of a shear stress's correlation with itself. Five independent shear stresses were followed, each in two halves of the run, and the error is the standard error of those ten. The table has the integral in mPa s against its upper limit.

| Limit (ps) | 1050 K |
| --- | --- |
| 0.2 | 0.60 ± 0.01 |
| 0.4 | 0.72 ± 0.02 |
| 0.6 | 0.80 ± 0.03 |
| 0.8 | 0.87 ± 0.04 |
| 1.0 | 0.91 ± 0.06 |
| 1.2 | 0.94 ± 0.07 |
| 1.4 | 0.94 ± 0.07 |
| 1.6 | 0.96 ± 0.09 |
| 1.8 | 0.98 ± 0.10 |
| 2.0 | 0.99 ± 0.11 |
| 2.2 | 0.99 ± 0.12 |
| 2.4 | 0.99 ± 0.13 |
| 2.6 | 0.99 ± 0.14 |
| 2.8 | 0.99 ± 0.16 |
| 3.0 | 1.03 ± 0.16 |
| 3.2 | 1.07 ± 0.17 |
| 3.4 | 1.08 ± 0.17 |
| 3.6 | 1.08 ± 0.17 |
| 3.8 | 1.12 ± 0.17 |
| 4.0 | 1.14 ± 0.18 |

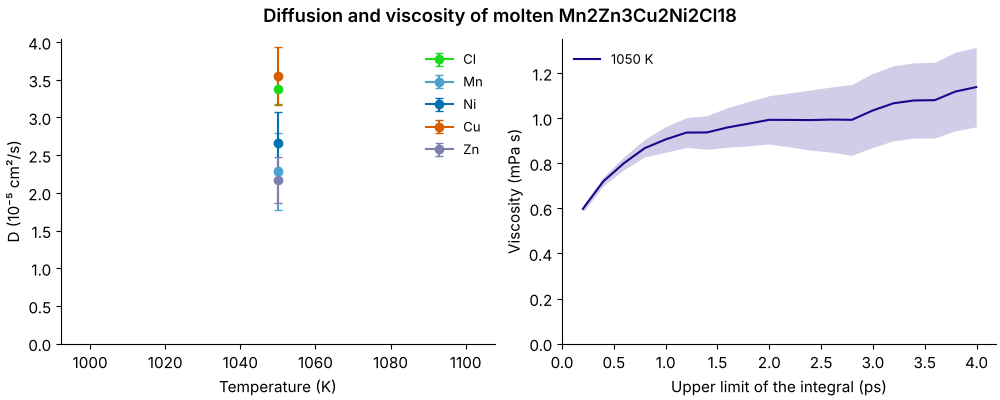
Each element's diffusion coefficient in molten Mn2Zn3Cu2Ni2Cl18 at the one temperature that was kept (left), and the Green–Kubo integral of its shear stress with its standard error (right). Its noise grows with the limit, so a viscosity is read from the first stretch that rises by under 15%, if there is one, and leaves out any later drift.

Noise grows with the limit, so the value taken is the mean over the first stretch, from 0.6, 1, 1.4 or 2 ps to twice that, in which the integral rises by under 15%. Half that stretch's change is added to its error in quadrature. Failing such a stretch the last is used, and gives only a lower limit if the rise is larger than the error. At 1050 K it is 0.95 ± 0.09 mPa s, from 1 to 2 ps.

In the runs of the melt the potential warned, for 24% of the configurations, that its answers are less reliable.
